# Inelastic neutron scattering: Rb9Ca5Sn4H27, polymorph S10

The nominal charges in Rb9Ca5Sn4H27 are Rb +1, Ca +2, Sn +2 and H -1.

The phonons here are calculated in the learned interatomic potential that was used for the structure search.

A neutron that creates a phonon loses that phonon's energy, so the scattering at each momentum transfer Q maps the spectrum. For one mode of angular frequency ω and eigenvector e, the strength is |Σ b·exp(−Q·U·Q/2)·(Q·e)/√m|²·(n + 1)·ħ/(2ω). Σ runs over the primitive cell's N atoms, b is the natural element's coherent scattering length in pymatgen's table, U the atom's mean square displacement, m its mass and n the mode's occupation. The dynamical matrix is taken at Q with the atoms' positions in its phases, so e already holds the phase factor through which the atoms interfere. S(Q, E) is the sum of the strengths in an energy bin, averaged over the directions of Q, and divided by N and by the bin's width. Modes under 0.1 THz are left out.

## Polymorph S10

The phonons are the learned potential's, from a supercell of 2070 atoms. In each of 40 shells of Q, 0.25 1/Å thick, 100 vectors were drawn at random. The table gives S(Q, E) in thousandths of fm² per meV and atom, averaged over ranges of Q in 1/Å. Empty rows are skipped. Below the optical modes the scattering comes from few of the vectors, and is the least sure. Warming fills the low modes, but its thermal factor also weakens every one-phonon line, so the warm spectrum can lie under the cold one at high energies.

| Energy (meV) | 20 K, Q 0 to 2 | 20 K, Q 2 to 4 | 20 K, Q 4 to 6 | 20 K, Q 6 to 8 | 20 K, Q 8 to 10 | 300 K, Q 2 to 10 |
| --- | --- | --- | --- | --- | --- | --- |
| 0.0 to 2.6 | 7.7 | 45.2 | 96.8 | 134.1 | 181.8 | 252.7 |
| 2.6 to 5.2 | 13.5 | 82.3 | 176.1 | 275.2 | 366.5 | 297.9 |
| 5.2 to 7.8 | 12.3 | 71.8 | 154.0 | 251.0 | 349.0 | 209.8 |
| 7.8 to 10.3 | 7.9 | 48.0 | 111.8 | 183.8 | 259.7 | 125.4 |
| 10.3 to 12.9 | 7.5 | 48.6 | 59.7 | 71.3 | 92.5 | 52.0 |
| 12.9 to 15.5 | 3.3 | 13.0 | 23.1 | 29.4 | 32.8 | 21.6 |
| 15.5 to 18.1 | 1.3 | 7.3 | 17.5 | 27.3 | 32.8 | 17.1 |
| 18.1 to 20.7 | 2.2 | 9.7 | 18.9 | 27.7 | 35.1 | 15.9 |
| 20.7 to 23.3 | 6.9 | 25.2 | 23.3 | 21.8 | 22.6 | 11.5 |
| 23.3 to 25.8 | 3.1 | 15.8 | 20.7 | 19.2 | 16.9 | 9.0 |
| 25.8 to 28.4 | 11.9 | 39.9 | 35.4 | 27.5 | 19.8 | 12.7 |
| 28.4 to 31.0 | 3.4 | 22.2 | 29.6 | 24.7 | 17.1 | 8.6 |
| 31.0 to 33.6 | 0.5 | 2.2 | 5.3 | 7.6 | 8.4 | 3.5 |
| 33.6 to 36.2 | 3.7 | 17.9 | 19.7 | 12.1 | 5.8 | 5.4 |
| 36.2 to 38.8 | 5.0 | 23.1 | 25.2 | 21.5 | 12.8 | 7.5 |
| 38.8 to 41.3 | 2.1 | 10.4 | 13.1 | 13.9 | 9.8 | 5.5 |
| 41.3 to 43.9 | 0.5 | 5.5 | 8.8 | 8.7 | 5.7 | 3.8 |
| 43.9 to 46.5 | 0.5 | 3.4 | 5.9 | 4.5 | 2.5 | 2.2 |
| 46.5 to 49.1 | 0.7 | 4.7 | 6.4 | 4.9 | 3.5 | 2.4 |
| 49.1 to 51.7 | 5.6 | 35.7 | 60.0 | 53.0 | 33.3 | 19.7 |
| 51.7 to 54.3 | 3.0 | 21.2 | 35.3 | 29.3 | 18.6 | 11.5 |
| 54.3 to 56.8 | 2.5 | 16.7 | 29.1 | 25.3 | 14.1 | 9.8 |
| 56.8 to 59.4 | 1.4 | 8.8 | 16.8 | 16.1 | 10.2 | 6.6 |
| 59.4 to 62.0 | 3.1 | 17.0 | 27.9 | 25.2 | 17.3 | 9.4 |
| 62.0 to 64.6 | 3.7 | 19.1 | 32.0 | 29.1 | 19.2 | 10.3 |
| 64.6 to 67.2 | 1.7 | 12.3 | 19.7 | 19.5 | 11.6 | 7.2 |
| 67.2 to 69.8 | 1.4 | 9.7 | 16.9 | 15.9 | 11.7 | 6.8 |
| 69.8 to 72.3 | 3.0 | 19.2 | 33.8 | 31.6 | 19.8 | 10.1 |
| 72.3 to 74.9 | 3.2 | 21.6 | 37.4 | 34.6 | 22.7 | 11.7 |
| 74.9 to 77.5 | 1.8 | 12.3 | 20.9 | 21.0 | 14.1 | 7.9 |
| 77.5 to 80.1 | 2.0 | 12.1 | 20.9 | 21.5 | 14.3 | 8.4 |
| 80.1 to 82.7 | 1.4 | 9.3 | 17.0 | 16.1 | 12.0 | 7.1 |
| 82.7 to 85.3 | 0.4 | 2.5 | 4.6 | 5.2 | 3.6 | 2.0 |
| 85.3 to 87.8 | 1.4 | 8.6 | 15.0 | 16.2 | 10.7 | 6.5 |
| 87.8 to 90.4 | 1.4 | 9.3 | 16.4 | 17.6 | 12.4 | 7.1 |
| 90.4 to 93.0 | 0.8 | 5.9 | 9.8 | 10.8 | 7.9 | 4.2 |
| 93.0 to 95.6 | 3.4 | 16.1 | 27.4 | 25.2 | 16.5 | 8.2 |
| 95.6 to 98.2 | 2.8 | 13.6 | 22.9 | 22.5 | 16.3 | 7.9 |
| 98.2 to 100.8 | 3.0 | 13.5 | 24.5 | 25.7 | 18.4 | 9.6 |
| 100.8 to 103.3 | 2.3 | 13.1 | 23.2 | 25.2 | 19.0 | 10.5 |
| 103.3 to 105.9 | 1.4 | 7.4 | 13.0 | 13.7 | 10.7 | 5.8 |
| 105.9 to 108.5 | 1.8 | 9.4 | 18.5 | 19.5 | 14.8 | 7.7 |
| 108.5 to 111.1 | 1.3 | 6.6 | 10.9 | 13.1 | 10.0 | 5.2 |
| 111.1 to 113.7 | 1.4 | 6.9 | 13.2 | 13.8 | 11.8 | 6.1 |
| 113.7 to 116.3 | 1.2 | 5.9 | 10.7 | 12.7 | 10.4 | 5.3 |
| 116.3 to 118.8 | 1.7 | 8.8 | 14.6 | 17.2 | 13.8 | 7.1 |
| 118.8 to 121.4 | 1.4 | 7.6 | 13.0 | 14.5 | 12.3 | 6.2 |
| 121.4 to 124.0 | 1.1 | 5.1 | 10.0 | 10.8 | 9.0 | 4.5 |
| 124.0 to 126.6 | 0.4 | 2.2 | 3.9 | 4.6 | 3.6 | 1.8 |
| 126.6 to 129.2 | 0.4 | 1.9 | 3.4 | 4.5 | 3.7 | 1.5 |
| 129.2 to 131.8 | 1.2 | 5.3 | 10.1 | 11.9 | 9.5 | 4.3 |
| 131.8 to 134.4 | 0.8 | 3.4 | 6.3 | 7.8 | 6.4 | 2.9 |
| 134.4 to 136.9 | 0.7 | 3.2 | 5.5 | 6.5 | 5.9 | 2.6 |
| 142.1 to 144.7 | 0.9 | 4.3 | 8.5 | 9.6 | 8.3 | 3.6 |
| 144.7 to 147.3 | 1.1 | 4.2 | 8.5 | 9.8 | 8.9 | 3.5 |
| 152.4 to 155.0 | 1.3 | 5.3 | 11.2 | 13.4 | 11.3 | 4.5 |
| 155.0 to 157.6 | 0.5 | 2.1 | 4.1 | 5.4 | 4.3 | 1.9 |
| 157.6 to 160.2 | 1.0 | 3.4 | 7.0 | 8.7 | 7.5 | 3.2 |
| 186.0 to 188.6 | 0.6 | 4.2 | 7.4 | 8.8 | 7.5 | 2.1 |
| 188.6 to 191.2 | 0.6 | 3.3 | 5.9 | 6.6 | 5.3 | 1.4 |
| 191.2 to 193.8 | 0.4 | 1.9 | 3.5 | 4.3 | 3.4 | 0.8 |
| 193.8 to 196.4 | 0.8 | 5.0 | 9.9 | 11.1 | 9.1 | 3.2 |
| 196.4 to 198.9 | 0.5 | 3.6 | 6.8 | 7.7 | 5.8 | 1.9 |
| 198.9 to 201.5 | 0.7 | 3.5 | 6.3 | 7.1 | 6.0 | 1.7 |
| 201.5 to 204.1 | 0.5 | 2.9 | 5.4 | 6.2 | 5.0 | 1.2 |
| 527.1 to 529.7 | 0.1 | 1.9 | 3.6 | 1.8 | 0.3 | 0.4 |

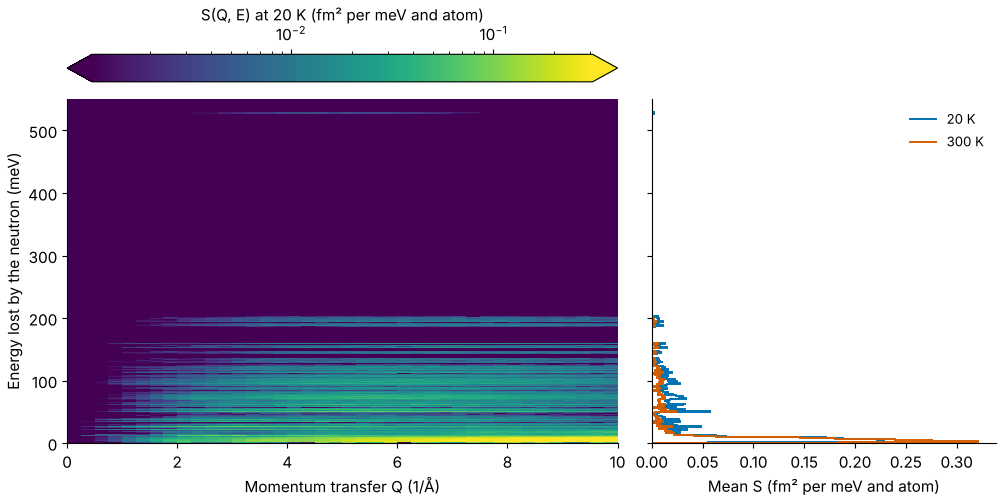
The coherent one-phonon scattering by a powder of S10 at 20 K (left, on a logarithmic scale), and its mean over Q from 2 to 10 1/Å at two temperatures (right). The speckle comes from sampling 100 vectors in each shell of Q.

These are the peaks of the mean spectrum at 20 K. A peak is a bin, 1.29 meV wide, that stands over three combined standard errors above the dip between it and any higher one. The search starts after the first bin that lies wholly above 0.1 THz, and at most the ten highest are listed.

| Energy (meV) | THz | S (fm² per meV and atom) | Standard error of S over ten batches of directions |
| --- | --- | --- | --- |
| 3.2 | 0.78 | 0.2283 | ±0.0027 |
| 18.7 | 4.53 | 0.0282 | ±0.0005 |
| 21.3 | 5.15 | 0.0350 | ±0.0007 |
| 26.5 | 6.40 | 0.0488 | ±0.0009 |
| 51.0 | 12.34 | 0.0575 | ±0.0007 |
| 53.6 | 12.96 | 0.0324 | ±0.0005 |
| 62.7 | 15.15 | 0.0337 | ±0.0004 |
| 71.7 | 17.34 | 0.0339 | ±0.0008 |
| 74.3 | 17.96 | 0.0312 | ±0.0006 |
| 95.0 | 22.96 | 0.0281 | ±0.0005 |

## Limits

As a test, six supercells were drawn from the harmonic phonons' own distribution of displacements, with zero-point motion. This is the rms force that the harmonic constants miss in them, as a share of the whole, at the first of 100, 300 and 600 K where it passes 40%. The test's supercell is smaller than the phonons', and has harmonic constants of its own. A large share need not shift an element's mean frequency much.

| T (K) | All atoms of S10 | H | Ca | Rb | Sn |
| --- | --- | --- | --- | --- | --- |
| 100 | 77% | 83% | 44% | 49% | 38% |

The bars cover the sampling alone. Incoherent scattering, absorption, scattering by several phonons and the modes' widths are left out, as is which Q and E an instrument can reach. With the force constants interpolated between the supercell's own wave vectors, S10 has imaginary modes down to 0.32i THz, which are left out of any sum that meets them. At q = (1/2, 1/2, 1/2) in the conventional cell's reciprocal axes, interpolation gives 0.32i THz, and a supercell that holds that wave vector gives 0.35i THz. So the structure may distort when cold, and values that hang on the lowest modes are unsure. In S10 77% of the rms force at 100 K isn't harmonic, so its values at that temperature and above are rough. No separate long-range electric term is added to the phonons, so the splitting of longitudinal from transverse optical modes is missing at Γ and rough near it. Ordinary hydrogen scatters mostly incoherently, so a measured spectrum would follow its own motion instead.
